# The vibrations of Ca2Hf3Se8S24

The nominal charges in Ca2Hf3Se8S24 are Ca +2, Hf +4, Se +4 and S -2. These are the harmonic vibrations of its low states, in a learned interatomic potential.

## S1, at 0.0 meV/atom

Harmonic phonons, in a supercell of 74 atoms: the mean frequency is 6.36 THz and the highest 16.08 THz.
At the few wave vectors tested for instability, no mode lies below 0.3i THz.
The zero-point energy is 39.4 meV/atom. The vibrational free energy is -15.2 meV/atom at 300 K and -313.5 at 900 K, with entropies of 3.94 and 7.08 k per atom.

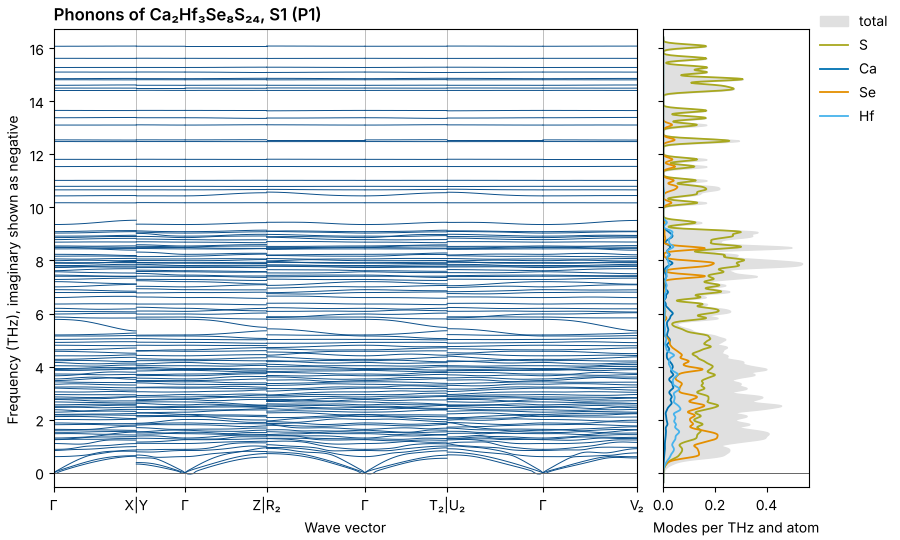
The phonon dispersion of S1, the lowest state, and its density of states by element, from finite displacements in a supercell of 296 atoms in the learned potential, with no splitting of longitudinal and transverse optical modes at Γ. No branch is imaginary by more than 0.1i THz. The top tenth of the frequency range, which ends near 16.1 THz, is 100% S by kinetic energy, and the lowest 15% of the modes are 48% Se and 34% S.

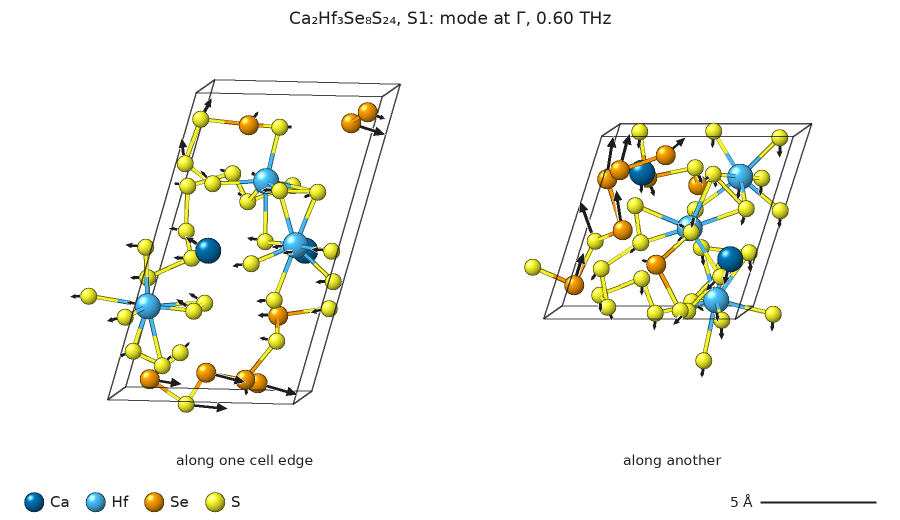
The lowest optical mode at Γ, in S1: 0.60 THz (20 cm⁻¹). By kinetic energy it is 64% Se and 24% S. The arrows give the atoms' displacements, much enlarged and seen along two edges of the cell. Those under 15% of the largest are left out.

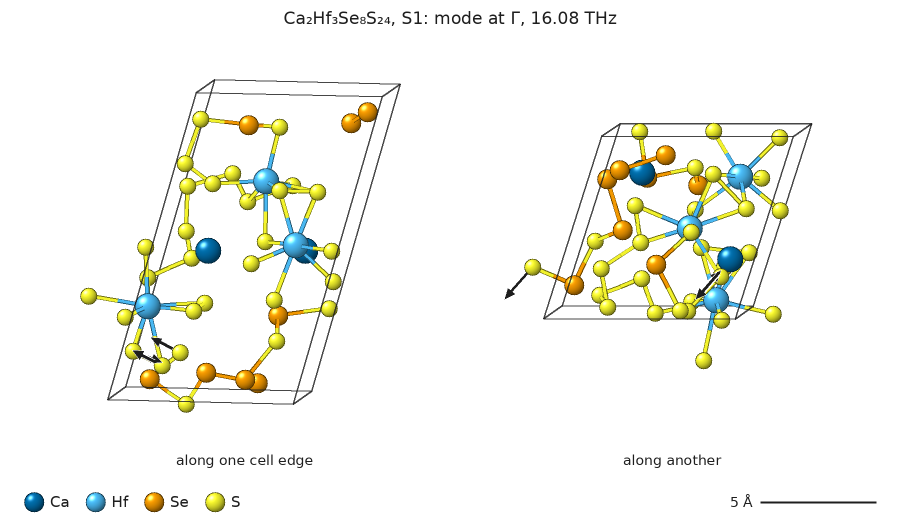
The highest mode at Γ, in S1: 16.08 THz (536 cm⁻¹). By kinetic energy it is 100% S. The arrows give the atoms' displacements, much enlarged and seen along two edges of the cell. Those under 15% of the largest are left out.

## S2, at +0.2 meV/atom

Harmonic phonons, in a supercell of 74 atoms: the mean frequency is 6.34 THz and the highest 15.91 THz.
At the few wave vectors tested for instability, no mode lies below 0.3i THz.
The zero-point energy is 39.3 meV/atom. The vibrational free energy is -15.5 meV/atom at 300 K and -314.5 at 900 K, with entropies of 3.95 and 7.10 k per atom.

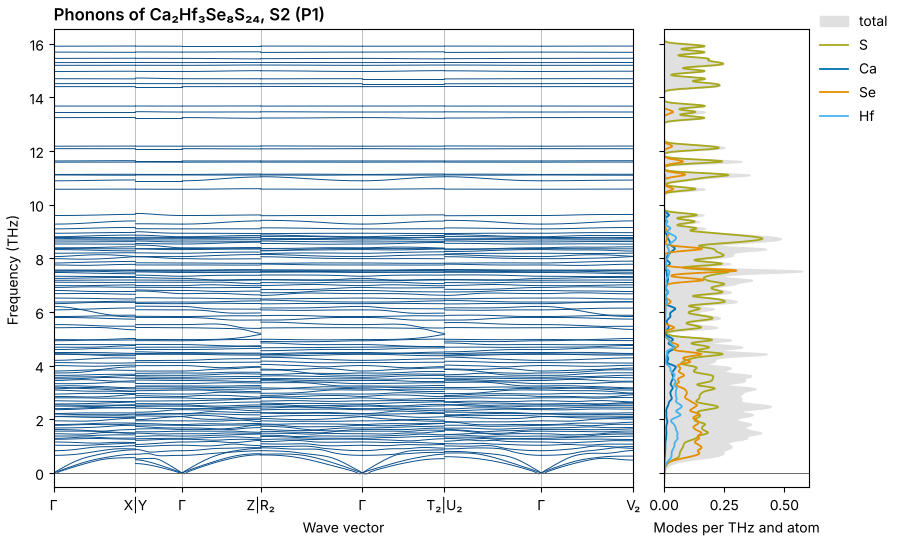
The phonon dispersion of S2, at +0.2 meV/atom, and its density of states by element, from finite displacements in a supercell of 296 atoms in the learned potential, with no splitting of longitudinal and transverse optical modes at Γ. No branch is imaginary by more than 0.1i THz. The top tenth of the frequency range, which ends near 15.9 THz, is 100% S by kinetic energy, and the lowest 15% of the modes are 45% Se and 38% S.

## S3, at +0.6 meV/atom

Harmonic phonons, in a supercell of 74 atoms: the mean frequency is 6.34 THz and the highest 15.93 THz.
At the few wave vectors tested for instability, no mode lies below 0.3i THz.
The zero-point energy is 39.3 meV/atom. The vibrational free energy is -15.7 meV/atom at 300 K and -314.9 at 900 K, with entropies of 3.96 and 7.10 k per atom.

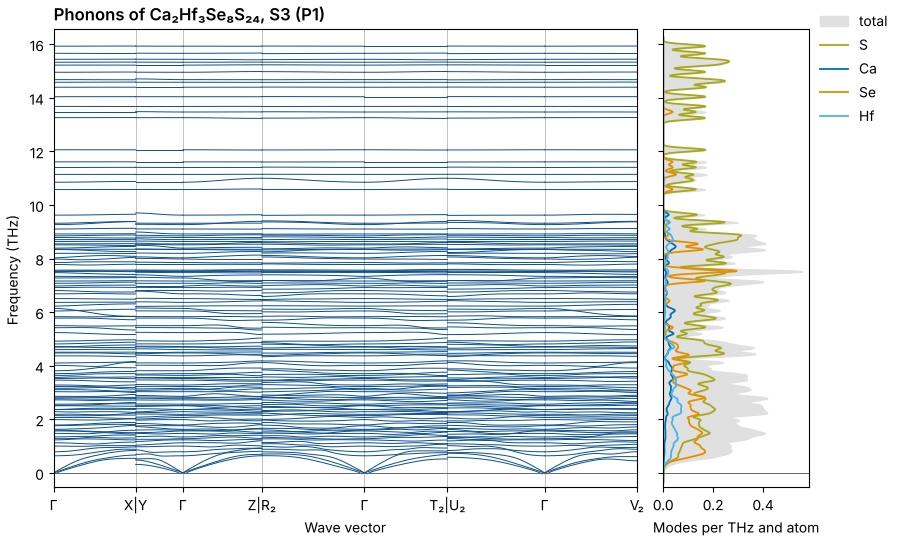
The phonon dispersion of S3, at +0.6 meV/atom, and its density of states by element, from finite displacements in a supercell of 296 atoms in the learned potential, with no splitting of longitudinal and transverse optical modes at Γ. No branch is imaginary by more than 0.1i THz. The top tenth of the frequency range, which ends near 15.9 THz, is 100% S by kinetic energy, and the lowest 15% of the modes are 45% Se and 38% S.
